# The statistical mechanics of Ba3Sr2PbSe6O18

The nominal charges in Ba3Sr2PbSe6O18 are Ba +2, Sr +2, Pb +2, Se +4 and O -2. This works out the orderings within each of its polymorphs, which polymorph is lowest at each temperature, and whether it would split into other compounds. These energies come from a learned interatomic potential, not from DFT, and are for static structures at zero pressure. Heights are in meV per atom above the lowest state that the search found. A structure is given by its space group, its conventional cell in Å and degrees, and one atom of each site, with its Wyckoff position and fractional coordinates. Wave vectors and meshes refer to the primitive cell that was calculated, which isn't always the one printed. An atom's neighbours are those within 1.2 times the distance of its nearest, with each distance scaled by the two atoms' covalent radii, and any within the sum of those radii.

## Exchanges

The energy in eV to exchange two atoms and relax, from the cheapest to the dearest exchange tried:
In S1, in a cell of 60 atoms: Se with Sr, 4.88 to 9.26; Se with Ba, 4.42 to 10.33; Se with Pb, 3.93 to 8.44; Sr with Ba, 0.12 to 0.13; Sr with Pb, 0.02 to 0.03; Ba with Pb, 0.07 to 0.10.
In S1297, in a cell of 60 atoms: Se with Sr, 2.66 to 10.13; Se with Ba, 5.17 to 13.66; Se with Pb, 3.48 to 7.10; Sr with Ba, 0.03 to 0.25; Sr with Pb, 0.00 to 0.20; Ba with Pb, 0.19 to 0.35.
In S1304, in a cell of 60 atoms: Se with Sr, 4.03 to 8.92; Se with Ba, 5.76 to 10.43; Se with Pb, 3.51 to 7.99; Sr with Ba, 0.07 to 0.14; Sr with Pb, 0.01 to 0.02; Ba with Pb, 0.05 to 0.11.
In S2125, in a cell of 60 atoms: Se with Sr, 3.34 to 9.43; Se with Ba, 5.11 to 9.23; Se with Pb, 4.38 to 5.24; Sr with Ba, 0.30 to 0.47; Sr with Pb, 0.30 to 0.50; Ba with Pb, 0.41 to 0.60.

## Framework F1

Framework F1 was taken from state S1. In its cell of 60 atoms, Sr, Ba and Pb share sites, which gives 13860 arrangements. With the shared sites taken as alike it has space group P21/m, and 12 symmetry operations map the cell on itself. Symmetry leaves 1190 distinct ones, and all were relaxed.

At 300 K, kT = 0.02585 eV. For F1, the 10 largest terms g exp(−ΔE/kT), with ΔE in eV for the cell of 60 atoms above its lowest ordering, and g the number of arrangements that an ordering stands for:
6 × exp(−0.0000/0.02585) = 6
6 × exp(−0.0044/0.02585) = 5.053
12 × exp(−0.0276/0.02585) = 4.126
6 × exp(−0.0215/0.02585) = 2.614
12 × exp(−0.0705/0.02585) = 0.7849
12 × exp(−0.0817/0.02585) = 0.5086
12 × exp(−0.0820/0.02585) = 0.5027
12 × exp(−0.0825/0.02585) = 0.4934
12 × exp(−0.0838/0.02585) = 0.47
12 × exp(−0.0840/0.02585) = 0.4656
The other 1180 orderings add 21.55.
Z = 42.57, so F = −kT ln Z = -0.0970 eV for the cell, or -1.62 meV/atom. The mean ΔE is 0.0814 eV, so S = ln Z + ⟨ΔE⟩/kT = 3.751 + 3.148 = 6.899 k for the cell, against ln 13860 = 9.537 k for a random arrangement.

At 900 K, kT = 0.07756 eV. For F1, the 10 largest terms g exp(−ΔE/kT), with ΔE in eV for the cell of 60 atoms above its lowest ordering, and g the number of arrangements that an ordering stands for:
12 × exp(−0.0276/0.07756) = 8.407
6 × exp(−0.0000/0.07756) = 6
6 × exp(−0.0044/0.07756) = 5.666
12 × exp(−0.0705/0.07756) = 4.835
6 × exp(−0.0215/0.07756) = 4.549
12 × exp(−0.0817/0.07756) = 4.184
12 × exp(−0.0820/0.07756) = 4.168
12 × exp(−0.0825/0.07756) = 4.142
12 × exp(−0.0838/0.07756) = 4.075
12 × exp(−0.0840/0.07756) = 4.063
The other 1180 orderings add 1243.
Z = 1293, so F = −kT ln Z = -0.5557 eV for the cell, or -9.26 meV/atom. The mean ΔE is 0.1712 eV, so S = ln Z + ⟨ΔE⟩/kT = 7.165 + 2.208 = 9.373 k for the cell, against ln 13860 = 9.537 k for a random arrangement.

The lowest ordering of F1:
P1; a 8.660, b 10.656, c 11.073, α 107.0, β 92.4, γ 98.1
Ba 0.334 0.627 0.955
Ba 0.497 0.039 0.208
Ba 0.665 0.294 0.623
Ba 0.828 0.706 0.875
Ba 0.001 0.962 0.290
Ba 0.162 0.371 0.541
Sr 0.322 0.704 0.375
Sr 0.502 0.968 0.794
Sr 0.659 0.368 0.039
Sr 0.837 0.630 0.457
Pb 0.179 0.307 0.125
Pb 0.981 0.028 0.708
Se 0.010 0.609 0.151
Se 0.655 0.714 0.188
Se 0.180 0.948 0.975
Se 0.486 0.391 0.347
Se 0.340 0.277 0.819
Se 0.984 0.384 0.854
Se 0.509 0.615 0.639
Se 0.821 0.058 0.014
Se 0.675 0.943 0.484
Se 0.324 0.047 0.519
Se 0.841 0.284 0.310
Se 0.151 0.725 0.681
O 0.317 0.453 0.349
O 0.352 0.889 0.971
O 0.632 0.602 0.268
O 0.867 0.394 0.228
O 0.192 0.047 0.126
O 0.482 0.771 0.198
O 0.023 0.704 0.304
O 0.475 0.296 0.194
O 0.639 0.615 0.036
O 0.780 0.941 0.089
O 0.182 0.549 0.148
O 0.050 0.725 0.074
O 0.651 0.119 0.017
O 0.682 0.558 0.637
O 0.952 0.274 0.937
O 0.215 0.054 0.889
O 0.522 0.720 0.789
O 0.812 0.443 0.862
O 0.358 0.373 0.973
O 0.805 0.961 0.860
O 0.970 0.286 0.702
O 0.110 0.610 0.758
O 0.510 0.215 0.813
O 0.380 0.394 0.744
O 0.979 0.784 0.682
O 0.012 0.225 0.305
O 0.303 0.932 0.597
O 0.540 0.719 0.551
O 0.855 0.385 0.461
O 0.152 0.105 0.528
O 0.689 0.035 0.638
O 0.140 0.628 0.528
O 0.306 0.948 0.367
O 0.443 0.274 0.423
O 0.844 0.880 0.479
O 0.716 0.061 0.410
Ba has 9 O at 2.72–3.05 Å; Sr has 8 or 9 O at 2.58–3.06 Å; Pb has 7 O at 2.51–2.79 Å; Se has 3 O at 1.68–1.70 Å.
Volume 16.06 Å³/atom. Energy 0.0 meV/atom.

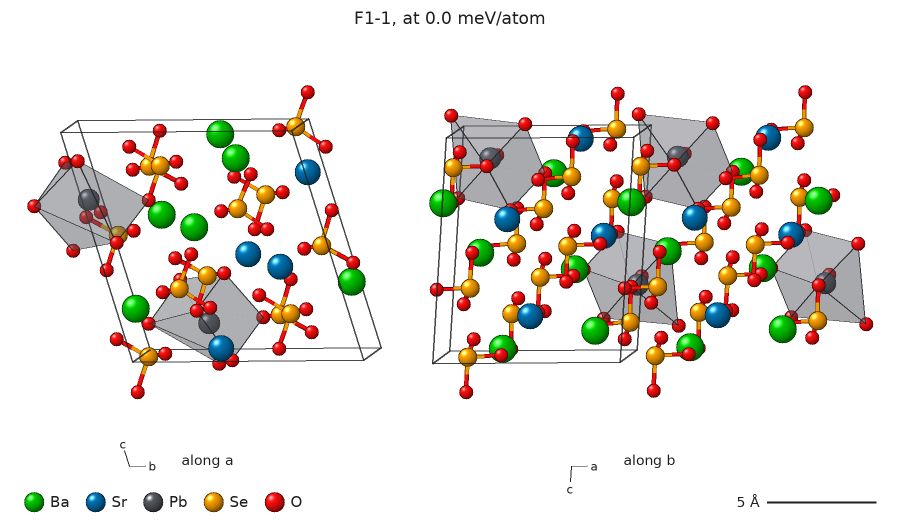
F1-1, at 0.0 meV/atom, seen along a (left) and along b (right), with its conventional cell outlined. Polyhedra are drawn round Pb, and the bonds of Ba and Sr are left out.

The special quasirandom structure of F1, relaxed:
P1; a 8.684, b 10.670, c 11.050, α 106.9, β 92.5, γ 98.0
Ba 0.667 0.372 0.037
Ba 0.337 0.629 0.953
Ba 0.496 0.036 0.209
Ba 0.666 0.295 0.621
Ba 0.999 0.958 0.293
Ba 0.167 0.294 0.122
Sr 0.317 0.699 0.374
Sr 0.503 0.962 0.789
Sr 0.843 0.629 0.458
Sr 0.828 0.703 0.870
Pb 0.162 0.354 0.540
Pb 0.985 0.023 0.710
Se 0.009 0.612 0.146
Se 0.659 0.719 0.187
Se 0.174 0.944 0.977
Se 0.488 0.389 0.352
Se 0.338 0.275 0.810
Se 0.990 0.390 0.844
Se 0.512 0.619 0.644
Se 0.818 0.050 0.012
Se 0.675 0.942 0.485
Se 0.324 0.051 0.522
Se 0.849 0.281 0.315
Se 0.150 0.723 0.683
O 0.321 0.454 0.354
O 0.349 0.891 0.968
O 0.641 0.600 0.260
O 0.889 0.386 0.228
O 0.189 0.039 0.131
O 0.483 0.770 0.199
O 0.022 0.704 0.301
O 0.478 0.291 0.199
O 0.648 0.630 0.031
O 0.783 0.938 0.092
O 0.183 0.558 0.143
O 0.036 0.727 0.069
O 0.646 0.106 0.011
O 0.687 0.566 0.636
O 0.946 0.276 0.922
O 0.199 0.061 0.901
O 0.533 0.720 0.796
O 0.823 0.456 0.849
O 0.357 0.375 0.962
O 0.809 0.950 0.860
O 0.978 0.294 0.690
O 0.107 0.615 0.765
O 0.506 0.210 0.805
O 0.379 0.388 0.730
O 0.979 0.786 0.688
O 0.020 0.222 0.321
O 0.287 0.945 0.608
O 0.529 0.729 0.561
O 0.856 0.385 0.463
O 0.156 0.117 0.524
O 0.689 0.036 0.639
O 0.134 0.629 0.530
O 0.306 0.946 0.372
O 0.444 0.272 0.427
O 0.844 0.878 0.482
O 0.717 0.058 0.410
Ba has 9 O at 2.71–3.14 Å; Sr has 7 to 9 O at 2.56–3.05 Å (uncounted ones from 3.14); Pb has 6 or 7 O at 2.45–2.92 Å (uncounted ones from 2.97); Se has 3 O at 1.68–1.71 Å.
Volume 16.11 Å³/atom. Energy +2.2 meV/atom.

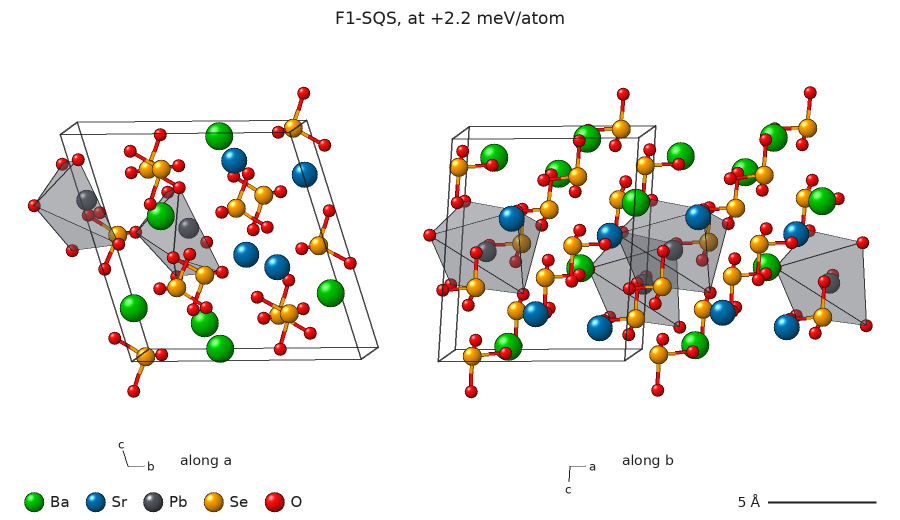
F1-SQS, at +2.2 meV/atom, seen along a (left) and along b (right), with its conventional cell outlined. Polyhedra are drawn round Pb, and the bonds of Ba and Sr are left out.

## Framework F2

Framework F2 was taken from state S1297. In its cell of 60 atoms, Sr, Ba and Pb share sites, which gives 13860 arrangements. With the shared sites taken as alike it has space group P1, and 1 symmetry operations map the cell on itself. 1394 distinct ones were relaxed. A lattice cluster expansion proposed most of them, by importance sampling, but every energy is the potential's own.

At 300 K, kT = 0.02585 eV. For F2, the 10 largest terms g exp(−ΔE/kT), with ΔE in eV for the cell of 60 atoms above its lowest ordering, and g the number of arrangements that an ordering stands for:
1 × exp(−0.0000/0.02585) = 1
1 × exp(−0.0050/0.02585) = 0.8229
1 × exp(−0.0213/0.02585) = 0.4387
1 × exp(−0.0272/0.02585) = 0.3486
1 × exp(−0.0292/0.02585) = 0.3237
1 × exp(−0.0350/0.02585) = 0.2584
1 × exp(−0.0365/0.02585) = 0.2433
1 × exp(−0.0365/0.02585) = 0.2433
1 × exp(−0.0378/0.02585) = 0.2317
1 × exp(−0.0551/0.02585) = 0.1188
The other 1384 orderings add 1.958.
Z = 5.987, so F = −kT ln Z = -0.0463 eV for the cell, or -0.77 meV/atom. The mean ΔE is 0.0484 eV, so S = ln Z + ⟨ΔE⟩/kT = 1.790 + 1.872 = 3.661 k for the cell, against ln 13860 = 9.537 k for a random arrangement.

At 900 K, kT = 0.07756 eV. For F2, the 10 largest terms g exp(−ΔE/kT), with ΔE in eV for the cell of 60 atoms above its lowest ordering, and g the number of arrangements that an ordering stands for:
22.19 × exp(−0.2372/0.07756) = 1.042
1 × exp(−0.0000/0.07756) = 1
1 × exp(−0.0050/0.07756) = 0.9371
29.39 × exp(−0.2717/0.07756) = 0.8841
1 × exp(−0.0213/0.07756) = 0.7598
1 × exp(−0.0272/0.07756) = 0.7038
10.41 × exp(−0.2102/0.07756) = 0.6924
1 × exp(−0.0292/0.07756) = 0.6866
5.748 × exp(−0.1654/0.07756) = 0.6817
5.006 × exp(−0.1566/0.07756) = 0.6646
The other 1384 orderings add 115.2.
Z = 123.3, so F = −kT ln Z = -0.3734 eV for the cell, or -6.22 meV/atom. The mean ΔE is 0.2389 eV, so S = ln Z + ⟨ΔE⟩/kT = 4.815 + 3.081 = 7.895 k for the cell, against ln 13860 = 9.537 k for a random arrangement.

The lowest ordering of F2:
P1; a 8.895, b 10.605, c 10.746, α 104.3, β 93.5, γ 95.2
Ba 0.932 0.866 0.773
Ba 0.427 0.810 0.849
Ba 0.241 0.545 0.455
Ba 0.745 0.474 0.525
Ba 0.252 0.470 0.027
Ba 0.739 0.533 0.953
Sr 0.920 0.803 0.349
Sr 0.420 0.859 0.258
Sr 0.568 0.206 0.131
Sr 0.096 0.135 0.197
Pb 0.590 0.127 0.726
Pb 0.039 0.208 0.609
Se 0.597 0.789 0.558
Se 0.750 0.105 0.384
Se 0.575 0.564 0.255
Se 0.755 0.902 0.084
Se 0.918 0.442 0.225
Se 0.095 0.779 0.059
Se 0.906 0.230 0.923
Se 0.072 0.556 0.751
Se 0.270 0.111 0.900
Se 0.419 0.435 0.726
Se 0.235 0.947 0.532
Se 0.394 0.222 0.423
O 0.382 0.106 0.281
O 0.946 0.565 0.362
O 0.579 0.951 0.103
O 0.550 0.444 0.118
O 0.928 0.064 0.363
O 0.662 0.969 0.411
O 0.781 0.213 0.533
O 0.667 0.689 0.208
O 0.191 0.975 0.935
O 0.770 0.740 0.527
O 0.161 0.680 0.703
O 0.400 0.613 0.267
O 0.727 0.789 0.941
O 0.277 0.220 0.046
O 0.896 0.603 0.767
O 0.882 0.120 0.777
O 0.273 0.737 0.044
O 0.008 0.652 0.105
O 0.118 0.896 0.199
O 0.978 0.367 0.884
O 0.514 0.658 0.602
O 0.091 0.388 0.214
O 0.482 0.352 0.381
O 0.723 0.258 0.942
O 0.042 0.439 0.609
O 0.644 0.899 0.704
O 0.214 0.260 0.429
O 0.234 0.801 0.425
O 0.597 0.391 0.713
O 0.326 0.312 0.774
O 0.443 0.556 0.864
O 0.338 0.937 0.664
O 0.814 0.324 0.273
O 0.458 0.087 0.902
O 0.853 0.029 0.048
O 0.053 0.940 0.571
Ba has 9 or 10 O at 2.71–3.19 Å; Sr has 7 to 9 O at 2.55–3.03 Å (uncounted ones from 3.11); Pb has 6 O at 2.40–2.83 Å; Se has 3 O at 1.67–1.71 Å.
Volume 16.25 Å³/atom. Energy +8.7 meV/atom.

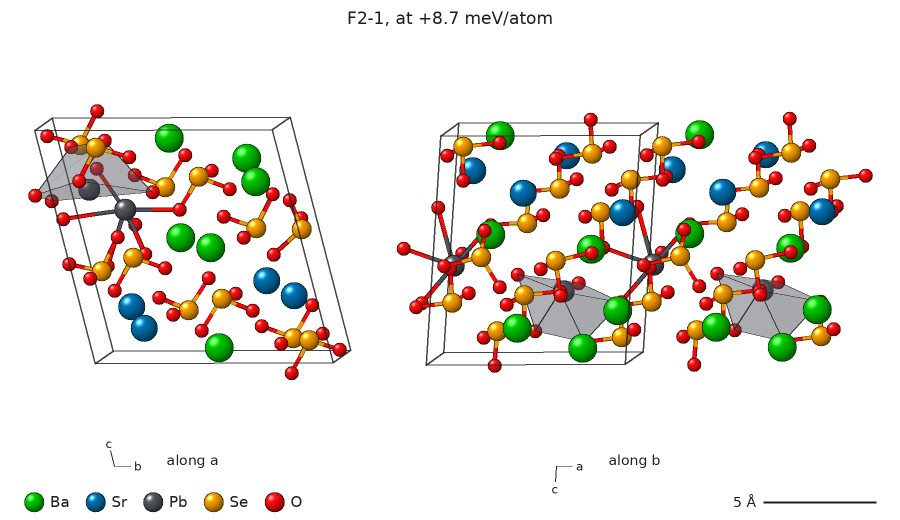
F2-1, at +8.7 meV/atom, seen along a (left) and along b (right), with its conventional cell outlined. Polyhedra are drawn round Pb where four to nine neighbours enclose it, and the bonds of Ba and Sr are left out.

The special quasirandom structure of F2, relaxed:
P1; a 8.955, b 10.653, c 10.669, α 104.2, β 93.2, γ 96.0
Ba 0.909 0.805 0.351
Ba 0.412 0.851 0.257
Ba 0.093 0.142 0.195
Ba 0.927 0.868 0.780
Ba 0.420 0.811 0.849
Ba 0.750 0.471 0.531
Sr 0.574 0.208 0.128
Sr 0.728 0.535 0.950
Sr 0.606 0.136 0.716
Sr 0.055 0.216 0.621
Pb 0.227 0.564 0.465
Pb 0.257 0.460 0.028
Se 0.594 0.784 0.563
Se 0.751 0.111 0.396
Se 0.565 0.556 0.254
Se 0.746 0.896 0.079
Se 0.923 0.447 0.225
Se 0.079 0.773 0.052
Se 0.917 0.236 0.924
Se 0.073 0.561 0.754
Se 0.277 0.116 0.895
Se 0.423 0.434 0.724
Se 0.241 0.944 0.530
Se 0.406 0.220 0.422
O 0.385 0.108 0.276
O 0.957 0.559 0.371
O 0.576 0.952 0.095
O 0.549 0.441 0.112
O 0.929 0.075 0.381
O 0.662 0.975 0.426
O 0.771 0.216 0.545
O 0.646 0.686 0.206
O 0.194 0.985 0.939
O 0.765 0.729 0.537
O 0.151 0.689 0.700
O 0.386 0.592 0.268
O 0.713 0.774 0.942
O 0.283 0.234 0.037
O 0.896 0.600 0.776
O 0.889 0.123 0.780
O 0.250 0.720 0.032
O 0.975 0.652 0.096
O 0.114 0.887 0.196
O 0.009 0.362 0.878
O 0.500 0.658 0.609
O 0.098 0.404 0.204
O 0.500 0.346 0.379
O 0.742 0.281 0.944
O 0.045 0.446 0.610
O 0.643 0.897 0.705
O 0.230 0.260 0.441
O 0.216 0.785 0.442
O 0.599 0.387 0.722
O 0.320 0.303 0.754
O 0.443 0.546 0.869
O 0.361 0.952 0.656
O 0.832 0.318 0.266
O 0.461 0.092 0.901
O 0.847 0.015 0.029
O 0.073 0.964 0.591
Ba has 8 to 10 O at 2.67–3.16 Å; Sr has 7 or 8 O at 2.49–2.98 Å; Pb has 6 or 7 O at 2.43–2.77 Å; Se has 3 O at 1.66–1.71 Å.
Volume 16.30 Å³/atom. Energy +17.9 meV/atom.

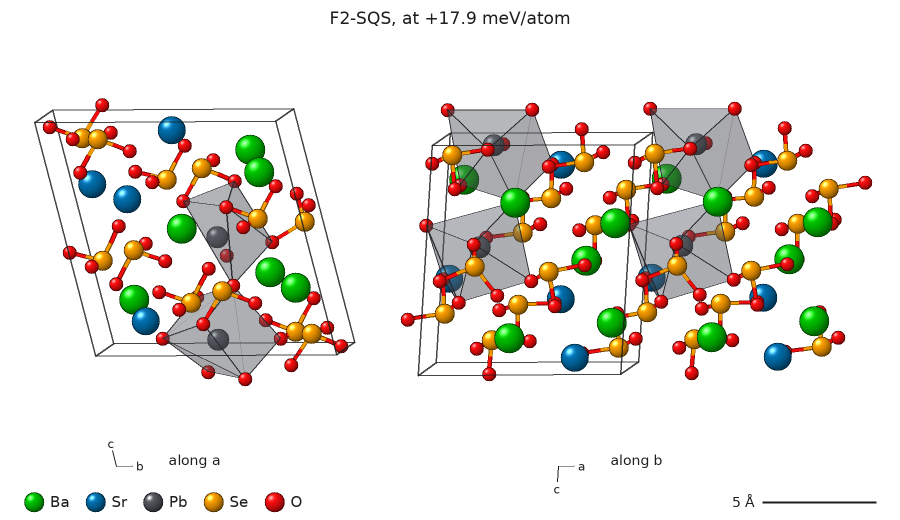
F2-SQS, at +17.9 meV/atom, seen along a (left) and along b (right), with its conventional cell outlined. Polyhedra are drawn round Pb, and the bonds of Ba and Sr are left out.

## Framework F3

Framework F3 was taken from state S1304. In its cell of 60 atoms, Sr, Ba and Pb share sites, which gives 13860 arrangements. With the shared sites taken as alike it has space group Ama2, and 6 symmetry operations map the cell on itself. 1241 distinct ones were relaxed. A lattice cluster expansion proposed most of them, by importance sampling, but every energy is the potential's own.

At 300 K, kT = 0.02585 eV. For F3, the 10 largest terms g exp(−ΔE/kT), with ΔE in eV for the cell of 60 atoms above its lowest ordering, and g the number of arrangements that an ordering stands for:
6 × exp(−0.0000/0.02585) = 6
6 × exp(−0.0065/0.02585) = 4.659
6 × exp(−0.0068/0.02585) = 4.605
6 × exp(−0.0101/0.02585) = 4.063
7.093 × exp(−0.0158/0.02585) = 3.843
6 × exp(−0.0132/0.02585) = 3.601
9.573 × exp(−0.0260/0.02585) = 3.504
12.15 × exp(−0.0343/0.02585) = 3.222
6 × exp(−0.0181/0.02585) = 2.984
6 × exp(−0.0183/0.02585) = 2.956
The other 1231 orderings add 204.2.
Z = 243.7, so F = −kT ln Z = -0.1421 eV for the cell, or -2.37 meV/atom. The mean ΔE is 0.0652 eV, so S = ln Z + ⟨ΔE⟩/kT = 5.496 + 2.521 = 8.017 k for the cell, against ln 13860 = 9.537 k for a random arrangement.

At 900 K, kT = 0.07756 eV. For F3, the 10 largest terms g exp(−ΔE/kT), with ΔE in eV for the cell of 60 atoms above its lowest ordering, and g the number of arrangements that an ordering stands for:
50.21 × exp(−0.0976/0.07756) = 14.26
39.93 × exp(−0.0966/0.07756) = 11.49
24.57 × exp(−0.0760/0.07756) = 9.226
48.36 × exp(−0.1307/0.07756) = 8.961
36.03 × exp(−0.1080/0.07756) = 8.952
14.55 × exp(−0.0413/0.07756) = 8.541
37.23 × exp(−0.1144/0.07756) = 8.52
33.72 × exp(−0.1080/0.07756) = 8.379
25.25 × exp(−0.0899/0.07756) = 7.923
12.15 × exp(−0.0343/0.07756) = 7.807
The other 1231 orderings add 2438.
Z = 2532, so F = −kT ln Z = -0.6078 eV for the cell, or -10.13 meV/atom. The mean ΔE is 0.1187 eV, so S = ln Z + ⟨ΔE⟩/kT = 7.837 + 1.530 = 9.367 k for the cell, against ln 13860 = 9.537 k for a random arrangement.

The lowest ordering of F3:
P1; a 8.829, b 10.537, c 11.014, α 105.6, β 93.1, γ 96.9
Ba 0.026 0.997 0.793
Ba 0.851 0.734 0.382
Ba 0.359 0.661 0.460
Ba 0.184 0.401 0.048
Ba 0.693 0.328 0.128
Ba 0.518 0.068 0.713
Sr 0.680 0.391 0.540
Sr 0.205 0.326 0.627
Sr 0.016 0.059 0.206
Sr 0.541 0.994 0.293
Pb 0.354 0.721 0.867
Pb 0.879 0.666 0.962
Se 0.198 0.990 0.483
Se 0.186 0.774 0.180
Se 0.037 0.641 0.652
Se 0.015 0.428 0.348
Se 0.864 0.323 0.817
Se 0.851 0.108 0.514
Se 0.708 0.975 0.985
Se 0.682 0.762 0.680
Se 0.534 0.658 0.153
Se 0.517 0.443 0.844
Se 0.371 0.310 0.319
Se 0.349 0.095 0.011
O 0.218 0.081 0.637
O 0.083 0.759 0.576
O 0.369 0.934 0.466
O 0.003 0.806 0.197
O 0.659 0.635 0.546
O 0.762 0.889 0.626
O 0.043 0.737 0.803
O 0.873 0.446 0.746
O 0.204 0.577 0.655
O 0.834 0.464 0.367
O 0.991 0.302 0.214
O 0.092 0.556 0.294
O 0.381 0.402 0.471
O 0.209 0.113 0.411
O 0.036 0.268 0.800
O 0.667 0.137 0.526
O 0.835 0.999 0.368
O 0.933 0.254 0.494
O 0.716 0.069 0.136
O 0.556 0.781 0.083
O 0.878 0.915 0.986
O 0.500 0.799 0.695
O 0.160 0.664 0.033
O 0.268 0.918 0.159
O 0.551 0.749 0.307
O 0.414 0.429 0.244
O 0.703 0.596 0.142
O 0.332 0.468 0.861
O 0.498 0.328 0.701
O 0.586 0.585 0.811
O 0.886 0.413 0.972
O 0.747 0.092 0.908
O 0.536 0.243 0.317
O 0.169 0.132 0.033
O 0.323 0.973 0.873
O 0.428 0.227 0.962
Ba has 9 O at 2.70–3.08 Å; Sr has 8 O at 2.57–2.82 Å; Pb has 8 O at 2.53–2.90 Å; Se has 3 O at 1.68–1.71 Å.
Volume 16.27 Å³/atom. Energy +11.2 meV/atom.

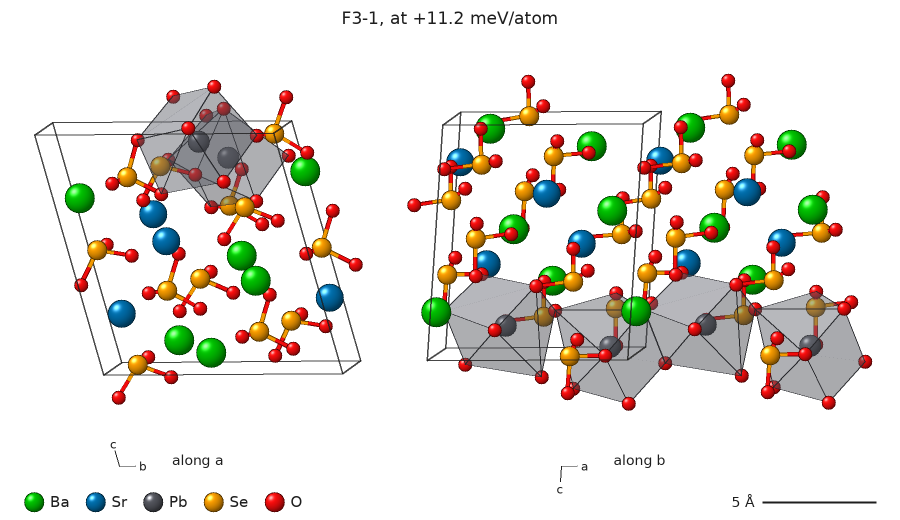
F3-1, at +11.2 meV/atom, seen along a (left) and along b (right), with its conventional cell outlined. Polyhedra are drawn round Pb, and the bonds of Ba and Sr are left out.

The special quasirandom structure of F3, relaxed:
P1; a 8.905, b 10.664, c 10.697, α 104.3, β 93.3, γ 95.6
Ba 0.685 0.398 0.548
Ba 0.197 0.334 0.625
Ba 0.022 0.000 0.795
Ba 0.364 0.667 0.453
Ba 0.690 0.334 0.124
Ba 0.507 0.060 0.720
Sr 0.524 0.004 0.300
Sr 0.834 0.731 0.371
Sr 0.328 0.728 0.877
Sr 0.865 0.670 0.965
Pb 0.001 0.066 0.210
Pb 0.173 0.408 0.048
Se 0.206 0.995 0.473
Se 0.179 0.756 0.185
Se 0.029 0.654 0.643
Se 0.016 0.422 0.343
Se 0.887 0.332 0.822
Se 0.841 0.092 0.516
Se 0.707 0.993 0.987
Se 0.675 0.761 0.687
Se 0.541 0.664 0.139
Se 0.519 0.428 0.854
Se 0.379 0.329 0.311
Se 0.339 0.086 0.024
O 0.210 0.078 0.631
O 0.052 0.769 0.559
O 0.371 0.927 0.473
O 0.000 0.795 0.198
O 0.664 0.655 0.538
O 0.746 0.901 0.656
O 0.038 0.743 0.799
O 0.931 0.440 0.736
O 0.200 0.598 0.642
O 0.845 0.478 0.359
O 0.983 0.300 0.205
O 0.114 0.536 0.286
O 0.387 0.416 0.468
O 0.253 0.116 0.401
O 0.050 0.263 0.826
O 0.662 0.131 0.529
O 0.819 0.972 0.377
O 0.926 0.220 0.469
O 0.713 0.073 0.146
O 0.568 0.769 0.046
O 0.869 0.920 0.988
O 0.492 0.786 0.705
O 0.156 0.642 0.038
O 0.272 0.883 0.146
O 0.557 0.763 0.292
O 0.438 0.449 0.240
O 0.710 0.602 0.139
O 0.348 0.485 0.865
O 0.490 0.310 0.714
O 0.630 0.544 0.809
O 0.902 0.429 0.976
O 0.759 0.116 0.919
O 0.535 0.251 0.310
O 0.162 0.130 0.041
O 0.313 0.966 0.884
O 0.428 0.209 0.973
Ba has 9 O at 2.69–3.25 Å; Sr has 7 or 8 O at 2.54–3.04 Å (uncounted ones from 3.13); Pb has 8 O at 2.53–3.00 Å; Se has 3 O at 1.68–1.71 Å.
Volume 16.27 Å³/atom. Energy +13.0 meV/atom.

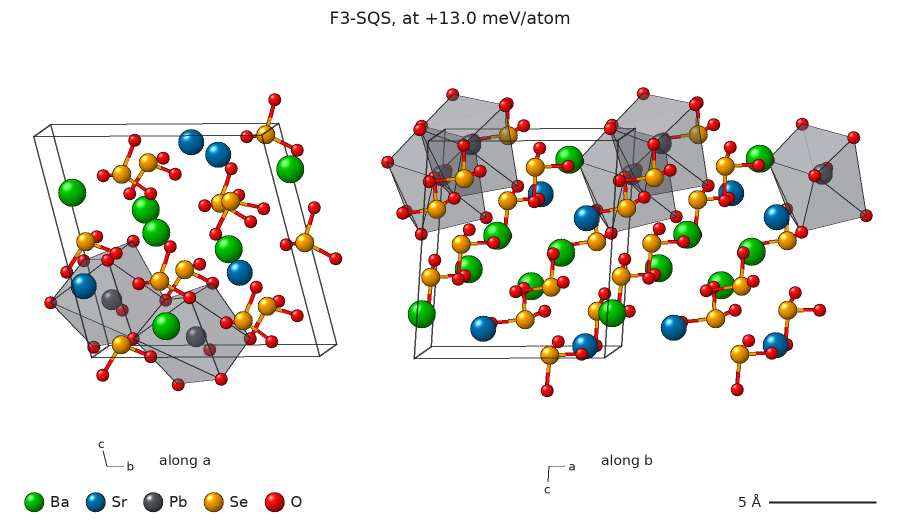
F3-SQS, at +13.0 meV/atom, seen along a (left) and along b (right), with its conventional cell outlined. Polyhedra are drawn round Pb, and the bonds of Ba and Sr are left out.

## Framework F4

Framework F4 was taken from state S2125. In its cell of 60 atoms, Sr, Ba and Pb share sites, which gives 13860 arrangements. With the shared sites taken as alike it has space group P1, and 2 symmetry operations map the cell on itself. 1146 distinct ones were relaxed. A lattice cluster expansion proposed most of them, by importance sampling, but every energy is the potential's own. In 2 the atoms left the framework as they relaxed.

At 300 K, kT = 0.02585 eV. For F4, the 10 largest terms g exp(−ΔE/kT), with ΔE in eV for the cell of 60 atoms above its lowest ordering, and g the number of arrangements that an ordering stands for:
2 × exp(−0.0000/0.02585) = 2
2 × exp(−0.0038/0.02585) = 1.724
2 × exp(−0.0961/0.02585) = 0.04856
2 × exp(−0.0978/0.02585) = 0.04551
2 × exp(−0.1136/0.02585) = 0.02472
2 × exp(−0.1516/0.02585) = 0.005688
2 × exp(−0.1564/0.02585) = 0.004713
2 × exp(−0.1603/0.02585) = 0.004053
2.801 × exp(−0.1811/0.02585) = 0.002542
2 × exp(−0.1877/0.02585) = 0.001407
The other 1136 orderings add 0.00473.
Z = 3.866, so F = −kT ln Z = -0.0350 eV for the cell, or -0.58 meV/atom. The mean ΔE is 0.0058 eV, so S = ln Z + ⟨ΔE⟩/kT = 1.352 + 0.226 = 1.578 k for the cell, against ln 13860 = 9.537 k for a random arrangement.

At 900 K, kT = 0.07756 eV. For F4, the 10 largest terms g exp(−ΔE/kT), with ΔE in eV for the cell of 60 atoms above its lowest ordering, and g the number of arrangements that an ordering stands for:
2 × exp(−0.0000/0.07756) = 2
2 × exp(−0.0038/0.07756) = 1.903
2 × exp(−0.0961/0.07756) = 0.5791
2 × exp(−0.0978/0.07756) = 0.5667
2 × exp(−0.1136/0.07756) = 0.4624
2 × exp(−0.1516/0.07756) = 0.2834
2.801 × exp(−0.1811/0.07756) = 0.2712
2 × exp(−0.1564/0.07756) = 0.2661
2 × exp(−0.1603/0.07756) = 0.2531
10.06 × exp(−0.2860/0.07756) = 0.252
The other 1136 orderings add 3.127.
Z = 9.964, so F = −kT ln Z = -0.1783 eV for the cell, or -2.97 meV/atom. The mean ΔE is 0.1564 eV, so S = ln Z + ⟨ΔE⟩/kT = 2.299 + 2.017 = 4.316 k for the cell, against ln 13860 = 9.537 k for a random arrangement.

The lowest ordering of F4:
P1; a 8.707, b 9.571, c 13.050, α 91.0, β 95.9, γ 113.7
Ba 0.981 0.012 0.013
Ba 0.010 0.994 0.326
Ba 0.025 0.037 0.656
Ba 0.473 0.020 0.027
Ba 0.534 0.013 0.348
Ba 0.764 0.524 0.308
Sr 0.266 0.492 0.665
Sr 0.272 0.534 0.313
Sr 0.239 0.457 0.010
Sr 0.788 0.507 0.646
Pb 0.509 0.989 0.705
Pb 0.805 0.504 0.985
Se 0.437 0.307 0.823
Se 0.361 0.238 0.180
Se 0.594 0.753 0.171
Se 0.613 0.748 0.526
Se 0.413 0.306 0.482
Se 0.550 0.751 0.875
Se 0.895 0.273 0.824
Se 0.875 0.257 0.160
Se 0.108 0.747 0.158
Se 0.146 0.772 0.519
Se 0.928 0.311 0.475
Se 0.087 0.773 0.835
O 0.209 0.962 0.861
O 0.414 0.724 0.963
O 0.560 0.605 0.606
O 0.334 0.253 0.703
O 0.423 0.752 0.764
O 0.473 0.562 0.167
O 0.445 0.823 0.182
O 0.237 0.049 0.185
O 0.080 0.285 0.157
O 0.684 0.780 0.296
O 0.336 0.134 0.415
O 0.427 0.734 0.465
O 0.250 0.911 0.616
O 0.232 0.323 0.502
O 0.340 0.244 0.049
O 0.382 0.452 0.852
O 0.038 0.202 0.863
O 0.478 0.431 0.388
O 0.666 0.943 0.896
O 0.980 0.744 0.942
O 0.079 0.613 0.585
O 0.944 0.322 0.704
O 0.933 0.771 0.744
O 0.050 0.559 0.117
O 0.917 0.757 0.152
O 0.793 0.069 0.187
O 0.557 0.236 0.204
O 0.143 0.738 0.287
O 0.857 0.122 0.441
O 0.968 0.803 0.492
O 0.667 0.910 0.608
O 0.744 0.336 0.476
O 0.802 0.236 0.032
O 0.984 0.451 0.888
O 0.641 0.401 0.799
O 0.987 0.395 0.364
Ba has 7 to 10 O at 2.62–3.18 Å (uncounted ones from 3.15); Sr has 6 to 8 O at 2.46–2.93 Å; Pb has 3 or 5 O at 2.26–2.64 Å; Se has 3 O at 1.68–1.73 Å.
Volume 16.48 Å³/atom. Energy +66.6 meV/atom.

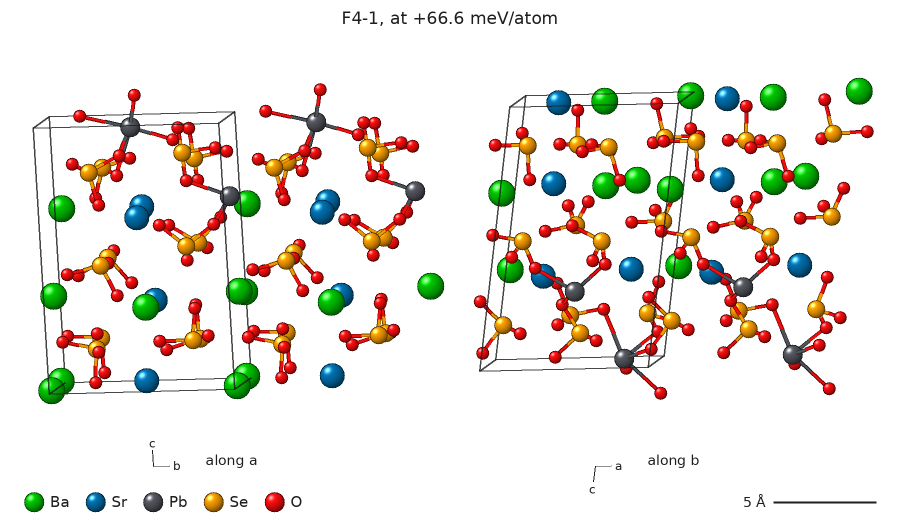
F4-1, at +66.6 meV/atom, seen along a (left) and along b (right), with its conventional cell outlined. The bonds of Ba and Sr are left out.

The special quasirandom structure of F4, relaxed:
P1; a 8.784, b 9.335, c 13.331, α 89.9, β 82.1, γ 67.7
Ba 0.051 0.983 0.660
Ba 0.483 0.971 0.995
Ba 0.516 0.005 0.688
Ba 0.528 0.966 0.376
Ba 0.781 0.466 0.677
Ba 0.746 0.514 0.982
Sr 0.987 0.961 0.979
Sr 0.349 0.459 0.364
Sr 0.262 0.482 0.684
Sr 0.806 0.505 0.331
Pb 0.003 0.997 0.295
Pb 0.239 0.521 0.033
Se 0.380 0.726 0.203
Se 0.366 0.735 0.840
Se 0.577 0.261 0.854
Se 0.661 0.232 0.496
Se 0.440 0.693 0.527
Se 0.575 0.235 0.142
Se 0.841 0.750 0.157
Se 0.869 0.762 0.814
Se 0.103 0.251 0.822
Se 0.137 0.233 0.459
Se 0.932 0.700 0.516
Se 0.057 0.230 0.124
O 0.171 0.038 0.113
O 0.406 0.261 0.085
O 0.624 0.388 0.425
O 0.481 0.671 0.305
O 0.506 0.206 0.262
O 0.499 0.444 0.911
O 0.414 0.205 0.867
O 0.277 0.924 0.810
O 0.069 0.748 0.787
O 0.580 0.299 0.729
O 0.369 0.888 0.557
O 0.467 0.227 0.517
O 0.183 0.078 0.375
O 0.264 0.661 0.519
O 0.286 0.758 0.966
O 0.357 0.557 0.177
O 0.020 0.780 0.125
O 0.478 0.615 0.640
O 0.701 0.056 0.092
O 0.940 0.242 0.031
O 0.092 0.386 0.384
O 0.813 0.771 0.286
O 0.917 0.239 0.231
O 0.025 0.448 0.831
O 0.928 0.220 0.805
O 0.766 0.956 0.806
O 0.565 0.724 0.841
O 0.203 0.222 0.700
O 0.847 0.863 0.593
O 0.954 0.246 0.525
O 0.759 0.079 0.411
O 0.760 0.667 0.498
O 0.841 0.759 0.943
O 0.906 0.553 0.143
O 0.531 0.730 0.114
O 0.013 0.561 0.598
Ba has 7 or 8 O at 2.60–3.14 Å; Sr has 6 or 7 O at 2.47–2.96 Å; Pb has 3 or 5 O at 2.30–2.62 Å; Se has 3 O at 1.67–1.73 Å.
Volume 16.67 Å³/atom. Energy +80.6 meV/atom.

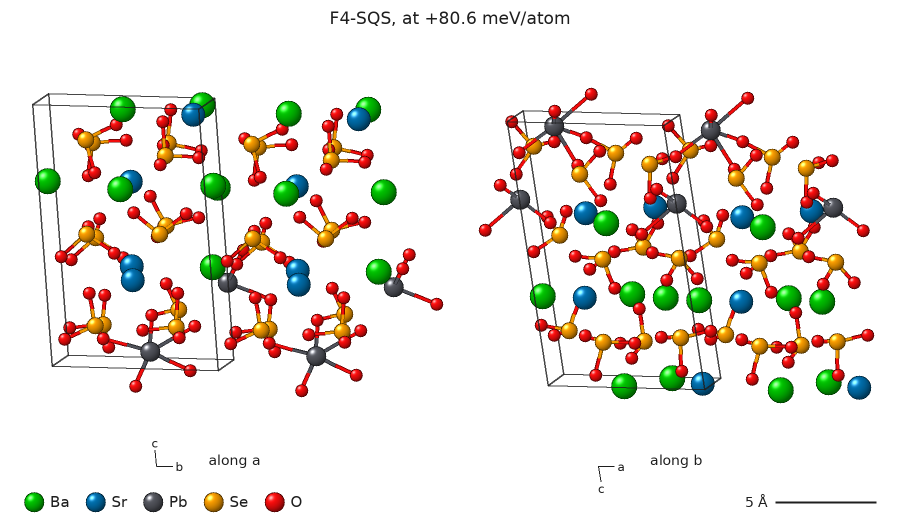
F4-SQS, at +80.6 meV/atom, seen along a (left) and along b (right), with its conventional cell outlined. The bonds of Ba and Sr are left out.

## Competing phases

325 phases of these elements were relaxed in the same potential. They are known or predicted structures, some with an element swapped. The lowest mixture of them with the composition Ba3Sr2PbSe6O18, by shares of the atoms, with formation energies in eV per atom:
0.1667 of PbSeO3 (P21/m), -1.0903
0.3333 of SrSeO3 (P21/m), -2.1411
0.5000 of BaSeO3 (Pnma), -2.1555
The mixture's formation energy is -1.9732 and that of the lowest state of Ba3Sr2PbSe6O18 is -1.9704 eV per atom, so the crystal lies 2.8 meV/atom above the mixture at 0 K, without zero-point energy. At 0 K in this potential, Ba3Sr2PbSe6O18 is unstable against decomposition into PbSeO3, SrSeO3 and BaSeO3. A competing phase that the list lacks would raise that height.

Other phases, with the space group that each started in, its formation energy in eV per atom and its height in meV per atom above that mixture's plane, which isn't unique, as the mixture has fewer phases than elements:
BaSeO4 (Pnma) -1.972, 0
Pb3SeO5 (Cmc21) -1.115, 0
SrSeO3 (Pnma) -2.141, 0
PbSeO3 (P21/c) -1.090, +1
PbSeO3 (P21/c) -1.087, +4
BaSeO4 (P21/c) -1.964, +7
SrSeO4 (P21/c) -1.951, +8
SrSeO3 (P21/c) -2.132, +9
SrSeO4 (I41/a) -1.944, +16
PbSeO3 (P41) -1.072, +18
Pb2SeO5 (C2/m) -1.077, +22
BaSeO4 (I41/a) -1.948, +23
Pb3SeO6 (P-1) -1.078, +30
Pb3SeO6 (P21/m) -1.077, +31
SrSeO4 (Cmce) -1.925, +35
PbO (Pbcm) -1.102, +44
PbO (P4/nmm) -1.102, +44
BaSeO3 (P21/c) -2.110, +46
PbO (Pca21) -1.099, +46
PbO (Pbcm) -1.098, +48
PbSeO4 (P21/c) -1.035, +49
Sr2Se3O8 (P-1) -1.834, +57
PbSeO4 (Pnma) -1.021, +64
BaSe2O5 (P21/c) -1.666, +76
SrSe2O5 (P-1) -1.654, +79
Pb3SeO6 (Cmcm) -1.028, +80
Pb3O4 (P42/mbc) -1.050, +82
Pb3O4 (Pbam) -1.050, +82
Ba2Se3O8 (P-1) -1.813, +88
PbSe2O5 (P21/c) -0.983, +93
Pb3O4 (Pbam) -1.021, +112
Pb5O6 (P21/c) -1.023, +114
Pb2O3 (P21/c) -1.002, +124
Pb2O3 (P21/m) -0.981, +146
BaPb3O4 (P-62c) -1.605, +206
PbO2 (Pbcn) -0.898, +217
Pb3O5 (Cmce) -0.904, +218
PbO2 (P42/mnm) -0.896, +218
Sr2Pb7O16 (R-3) -1.315, +224
PbSe2O6 (P21/c) -0.839, +234
Sr2Pb3O8 (C2/m) -1.692, +240
SrPbO3 (Pnma) -1.925, +253
Ba7Pb17O24 (Pm) -1.663, +259
SrPbO3 (Imma) -1.906, +272
Ba2Pb3O8 (C2/m) -1.671, +272
BaSrPb2O6 (Pmc21) -1.911, +274
BaPbO3 (I4/mcm) -1.917, +276
BaPbO3 (C2/m) -1.916, +276
BaPbO3 (Imma) -1.916, +276
BaPbO3 (Pnma) -1.916, +276
Ba2SeO5 (I4mm) -2.148, +282
Sr3SeO6 (Cc) -2.402, +283
SrPbO3 (I4/mcm) -1.892, +285
Ba2SrSeO6 (Fm-3m) -2.407, +292
SeO2 (P42/mbc) -0.757, +297
SeO2 (Pbam) -0.757, +297
Pb3SeO2 (Cmcm) -0.848, +297
SeO2 (Pmc21) -0.752, +302
SeO2 (Pmc21) -0.750, +303
Sr3SeO6 (P21/c) -2.374, +311
Ba4Pb3O10 (I4/mmm) -2.049, +333
Sr3Pb2O7 (Cmcm) -2.102, +341
Sr2PbO4 (Pbam) -2.286, +347
Ba3Pb2O7 (Cmcm) -2.112, +350
Ba4Pb4O11 (Pm) -1.884, +368
Sr2PbO4 (P42/ncm) -2.246, +388
Sr2PbO4 (Pccn) -2.246, +388
Sr2PbO4 (Cmce) -2.240, +393
Pb2SeO (P21/m) -0.751, +394
Ba3SeO6 (R-3) -2.310, +396
Ba2PbO4 (I4/mmm) -2.247, +407
SrPbO2 (P21/m) -2.051, +408
BaPbO2 (P21/c) -2.046, +430
SrPb2SeO2 (P21/m) -1.566, +455
BaPbO2 (C2/c) -2.016, +461
Pb3Se2O (Pnma) -0.678, +468
Se2O5 (P21/c) -0.585, +469
Ba2PbO4 (Pbam) -2.169, +485
Ba3Pb2O6 (I4/mmm) -2.092, +497
Sr4PbO6 (R-3c) -2.534, +514
Sr2PbO3 (Immm) -2.345, +552
Sr6PbO8 (Fm-3m) -2.676, +565
Sr3PbO4 (I4/mmm) -2.530, +586
Sr4PbO5 (I4) -2.644, +603
Ba4PbO6 (R-3c) -2.463, +611
PbSe (Fm-3m) -0.516, +630
Sr5PbO6 (C2/m) -2.699, +636
Ba2PbO3 (P-1) -2.274, +646
PbSe (Cmcm) -0.497, +648
SrO2 (C2/c) -2.175, +690
SrO2 (I4/mmm) -2.169, +697
SrO2 (C2/c) -2.169, +697
Ba3PbO4 (C2/m) -2.440, +703
SrO2 (Pnma) -2.159, +707
BaO2 (I4/mmm) -2.172, +718
SrO (Fm-3m) -3.050, +722
BaSrO4 (C2/m) -2.138, +740
BaO2 (Pnma) -2.139, +751
SrO (Cmcm) -3.009, +763
SrPb5Se6 (C2/m) -0.815, +769
BaPb5Se6 (C2/m) -0.812, +778
BaSr5O6 (C2/m) -3.000, +778
Ba4PbO5 (I4) -2.497, +778
PbSe2 (I4/mcm) -0.332, +783
BaSr4O5 (C2/m) -2.992, +787
SrPb4Se5 (Immm) -0.880, +792
BaO2 (P21/c) -2.090, +800
BaPb4Se5 (Immm) -0.871, +808
BaSr3O4 (Cmmm) -2.973, +808
BaSr2O3 (P-3m1) -2.961, +823
BaSr3O4 (Pm-3m) -2.956, +825
SrPb3Se4 (I4/mmm) -0.977, +826
SrPb3Se4 (Cmmm) -0.966, +837
BaPb3Se4 (Cmmm) -0.956, +855
Ba3Sr4O7 (Immm) -2.925, +863
BaSrO2 (R-3m) -2.924, +866
BaSrO2 (P4/mmm) -2.895, +895
SrPb2Se3 (Immm) -1.122, +899
Ba2SrO3 (Fddd) -2.893, +904
BaPb2Se3 (Immm) -1.114, +919
Ba3SrO4 (Cmmm) -2.872, +927
Ba4SrO5 (I4/m) -2.870, +931
Ba5SrO6 (C2/m) -2.865, +937
Ba3SrO4 (Pm-3m) -2.860, +940
BaO (Fm-3m) -2.843, +965
BaO4 (P21/c) -1.177, +978
BaO (Cmcm) -2.827, +981
BaO (P63/mmc) -2.815, +993
SrPbSe2 (P4/mmm) -1.450, +1009
BaPbSe2 (Pmm2) -1.426, +1051
O2 (C2/m) 0.000, +1053
O2 (C2/m) 0.000, +1054
O2 (P41212) 0.001, +1054
Se (P3221) 0.000, +1055
Se (P3121) 0.000, +1055
Se (P21/c) 0.020, +1074
Se (P21/c) 0.020, +1074
BaO6 (C2/c) -0.744, +1096
BaO (P4/nmm) -2.707, +1101
Sr2SeO (P4/nmm) -2.638, +1135
Sr2PbSe3 (Immm) -1.746, +1152
BaSe3 (P-421m) -1.273, +1159
Ba2PbSe3 (Immm) -1.739, +1183
BaO10 (P4/mcc) -0.358, +1196
Sr3PbSe4 (Pmmm) -1.907, +1210
BaO10 (P4/mmm) -0.345, +1210
BaSe3 (P21212) -1.221, +1211
Pb (Fm-3m) 0.000, +1237
Ba2SeO (P4/nmm) -2.571, +1238
BaSe2 (I4/mcm) -1.650, +1241
Pb (P63/mmc) 0.005, +1242
SrSe3 (P-421m) -1.172, +1242
BaSe2 (C2/c) -1.646, +1245
Sr4PbSe5 (I4/m) -2.002, +1245
Pb (P63/mmc) 0.009, +1246
Ba3PbSe4 (Cmmm) -1.897, +1247
SrSe3 (Pc) -1.159, +1255
SrSe2 (I4/mcm) -1.605, +1262
SrSe3 (Aea2) -1.150, +1264
Sr5PbSe6 (C2/m) -2.063, +1272
Ba4PbSe5 (I4) -2.004, +1273
SrSe2 (C2/c) -1.568, +1299
Ba5PbSe6 (C2/m) -2.063, +1302
Ba3Se2O (C2/c) -2.465, +1344
SrSe (Fm-3m) -2.389, +1384
Ba2Se3 (P-1) -1.866, +1392
BaSe (Fm-3m) -2.396, +1413
BaPb12 (I4/mmm) -0.093, +1554
Ba2Pb17 (R-3m) -0.137, +1661
BaPb8 (I4/mmm) -0.156, +1673
SrPb8 (I4/mmm) -0.132, +1689
SrPb7 (Fm-3m) -0.189, +1705
BaPb5 (P6/mmm) -0.295, +1830
BaPb5 (Imma) -0.267, +1858
SrPb5 (P6/mmm) -0.233, +1880
Ba6Se5 (C2/m) -2.135, +1924
BaPb4 (Cmcm) -0.354, +1949
SrPb4 (Cmcm) -0.306, +1982
Ba3Pb11 (Immm) -0.363, +2016
BaPb3 (R-3m) -0.470, +2099
BaPb3 (P63/mmc) -0.468, +2101
BaPb3 (P4mm) -0.459, +2110
Ba4SrPb15 (P4mm) -0.449, +2116
BaSrPb6 (P3m1) -0.433, +2127
BaSr2Pb9 (P4mm) -0.428, +2128
BaSr3Pb12 (P4mm) -0.425, +2130
BaPb3 (Pm-3m) -0.438, +2130
BaSr4Pb15 (P4mm) -0.423, +2131
BaSrPb6 (P4/mmm) -0.425, +2135
SrPb3 (P4mm) -0.415, +2136
SrPb3 (Pm-3m) -0.413, +2138
SrPb3 (R-3m) -0.407, +2144
Sr4Se3 (R-3m) -1.994, +2167
Ba4Se3 (R-3m) -1.995, +2207
Ba3O2 (I41md) -2.151, +2208
BaPb2 (P-3m1) -0.570, +2443
BaPb2 (Pnma) -0.565, +2447
BaPb2 (I41/amd) -0.502, +2511
SrPb2 (Pnma) -0.476, +2513
SrPb2 (P-3m1) -0.443, +2546
Ba3Pb5 (Cmcm) -0.639, +2595
Sr3Pb5 (Cmcm) -0.550, +2658
Sr3PbO (Pm-3m) -1.653, +2700
Ba2Pb3 (P4/mbm) -0.623, +2745
Sr2Pb3 (P4/mbm) -0.564, +2775
Ba3PbO (Pnma) -1.595, +2801
Ba3PbO (Pm-3m) -1.593, +2803
Ba3Pb4 (P42/mnm) -0.657, +2863
Ba3Pb4 (Cmmm) -0.657, +2863
Ba2O (Ibam) -1.846, +2881
Sr3Pb4 (Cmcm) -0.567, +2922
Ba2O (P4/nmm) -1.801, +2926
BaPb (Cmcm) -0.735, +3165
BaSrPb2 (Amm2) -0.696, +3186
SrPb (Cmcm) -0.670, +3194
SrPb (Pnma) -0.650, +3214
Sr9Pb3O2 (P-3m1) -1.270, +3318
Ba9Pb3O2 (P-3m1) -1.212, +3423
Ba2Sr3Pb4 (P21/c) -0.706, +3466
Sr5Pb4 (Pnma) -0.663, +3494
Ba5Pb4 (Pnma) -0.699, +3497
Ba5Pb4 (C2/m) -0.698, +3498
Sr6Pb2O (P21/c) -1.070, +3649
Ba6Pb2O (P21/c) -1.036, +3731
Ba3Pb2 (P43212) -0.697, +3735
Sr3Pb2 (P4/mbm) -0.616, +3773
Sr5Pb3 (I4/mcm) -0.660, +3861
Ba5Pb3 (P4/ncc) -0.688, +3878
Ba5Pb3 (I4/mcm) -0.687, +3879
Sr5Pb3 (P63/mcm) -0.629, +3893
Ba5Pb3 (P63/mcm) -0.634, +3932
BaSrPb (Pnma) -0.695, +4069
BaSr3Pb2 (Pmc21) -0.673, +4079
Sr2Pb (Pnma) -0.657, +4084
Ba2Pb (Pnma) -0.677, +4111
Sr2Pb (Fm-3m) -0.623, +4117
Ba2Pb (Fm-3m) -0.615, +4173
Sr5Pb2 (C2/c) -0.516, +4474
Sr (Fm-3m) 0.000, +6491
Sr (P63/mmc) 0.002, +6493
Sr (P63/mmc) 0.004, +6496
BaSr19 (P4/mmm) 0.001, +6496
BaSr15 (P4/mmm) 0.001, +6497
BaSr17 (C2/m) 0.002, +6498
BaSr12 (I4/m) 0.001, +6498
BaSr11 (P4/mmm) 0.001, +6499
BaSr8 (I4/mmm) 0.001, +6501
BaSr7 (Fm-3m) 0.003, +6504
Sr (Im-3m) 0.014, +6506
BaSr5 (C2/m) 0.003, +6506
BaSr4 (R-3m) 0.006, +6512
BaSr9 (P4/mmm) 0.013, +6512
BaSr7 (P4/mmm) 0.012, +6512
BaSr8 (C2/m) 0.014, +6513
Ba2Sr7 (P-31m) 0.006, +6513
BaSr6 (R-3) 0.012, +6513
Ba2Sr13 (P-1) 0.013, +6514
BaSr3 (I4/mmm) 0.005, +6514
BaSr5 (C2/m) 0.012, +6516
BaSr4 (C2/m) 0.010, +6516
Ba2Sr7 (P-3m1) 0.009, +6516
BaSr3 (P63/mmc) 0.007, +6516
BaSr3 (Fm-3m) 0.008, +6517
Ba3Sr13 (Amm2) 0.012, +6517
Ba2Sr5 (C2/m) 0.006, +6518
Ba3Sr7 (Amm2) 0.006, +6519
BaSr2 (I4/mmm) 0.006, +6521
BaSr2 (C2/m) 0.010, +6525
BaSr2 (C2/m) 0.010, +6526
Ba3Sr5 (Cmmm) 0.007, +6526
Ba5Sr7 (C2/m) 0.007, +6528
Ba2Sr3 (R-3m) 0.010, +6530
Ba4Sr5 (I4/mmm) 0.008, +6531
BaSr (Cmmm) 0.004, +6532
Ba3Sr4 (I4/mmm) 0.010, +6532
BaSr (P4/mmm) 0.006, +6533
BaSr (C2/m) 0.008, +6535
BaSr (Cm) 0.008, +6535
Ba5Sr4 (I4/mmm) 0.006, +6537
Ba4Sr3 (I4/mmm) 0.006, +6538
Ba7Sr5 (C2/m) 0.005, +6538
Ba5Sr3 (Cmmm) 0.002, +6538
Ba5Sr2 (R-3m) 0.002, +6544
Ba2Sr (I4/mmm) 0.006, +6545
Ba3Sr (P2/m) 0.001, +6547
Ba3Sr (Fm-3m) 0.002, +6547
Ba3Sr2 (R-3m) 0.013, +6548
Ba4Sr (R-3m) 0.002, +6550
Ba5Sr (Cmmm) 0.001, +6553
Ba6Sr (R-3m) 0.001, +6554
Ba13Sr2 (P-1) 0.001, +6555
Ba8Sr3 (C2/m) 0.013, +6556
Ba3Sr (P63/mmc) 0.012, +6558
Ba3Sr (I4/mmm) 0.014, +6559
Ba7Sr2 (P-31m) 0.013, +6560
Ba (Im-3m) 0.000, +6563
Ba (Cmcm) 0.000, +6563
Ba13Sr3 (Amm2) 0.014, +6564
Ba7Sr (Fm-3m) 0.014, +6568
Ba8Sr (I4/mmm) 0.014, +6569
Ba6Sr7 (R-3m) 0.048, +6572
Ba (Fm-3m) 0.014, +6578
Ba11Sr3 (Immm) 0.072, +6619
Ba23Sr6 (Fm-3m) 0.100, +6648

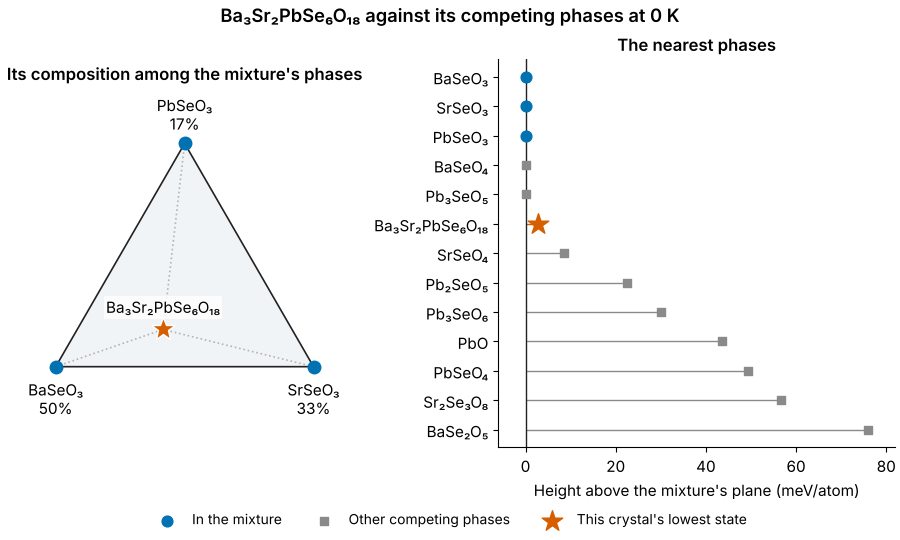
At 0 K the lowest state of Ba3Sr2PbSe6O18 lies 2.8 meV/atom above the lowest mixture of the competing phases that were tried, which by shares of the atoms is 50% BaSeO3, 33% SrSeO3 and 17% PbSeO3. On the right, the lowest form of each nearby phase is set against a plane through the mixture's energies. With fewer phases than elements that plane isn't unique, so the other phases' heights depend on its choice.

## The polymorphs against temperature

A polymorph is one ordered structure, or one framework with all its orderings, and states of nearly the same structure count as one. Its free energy is its static energy, with the free energy of its own orderings if it has any, plus harmonic vibrations, which for a framework are interpolated between those of up to three orderings. The symmetry copies of a framework's lowest ordering don't count as entropy in it, though some may remain where its symmetry wasn't found. Polymorphs don't mix: at each temperature the crystal takes the one of lowest free energy. The harmonic estimate flatters floppy frameworks, above all when hot, and knows nothing of melting. Orderings are worked out for only a few frameworks at most, so any other polymorph has no entropy of mixing, and its free energy is an upper bound.

The polymorphs in order of free energy at 300 K, with the space group (at a tolerance of its own, so it can differ from the other tables') and the volume in Å³/atom of the lowest state, and the energy in meV per atom above the products: static, and then the free energy at 100, 300, 600 and 900 K:
F1, P1, 16.06: +2.8; +2.5, +0.8, -3.6, -8.3 (orderings of one framework)
F2, P1, 16.25: +11.5; +11.2, +9.8, +5.7, +0.5 (orderings of one framework)
F3, P1, 16.27: +13.9; +13.1, +10.4, +5.1, +0.1 (orderings of one framework)
S1328, P1, 16.27: +16.1; +16.3, +16.7, +17.2, +17.7
S1343, P1, 16.25: +17.6; +17.7, +17.8, +18.0, +18.1 (vibrations borrowed from the most alike state)
S1347, P1, 16.26: +17.8; +17.8, +17.9, +18.0, +18.1 (vibrations borrowed from the most alike state)
S1356, P1, 16.29: +18.6; +18.3, +17.9, +17.3, +16.7 (vibrations borrowed from the most alike state)
S1359, P1, 16.39: +18.8; +18.7, +18.7, +18.6, +18.5 (vibrations borrowed from the most alike state)
S1358, P1, 16.32: +18.8; +18.9, +19.0, +19.2, +19.4 (vibrations borrowed from the most alike state)
S1366, P1, 16.26: +19.8; +19.7, +19.6, +19.5, +19.3 (vibrations borrowed from the most alike state)
S1369, P1, 16.18: +20.5; +20.3, +19.9, +19.2, +18.6 (vibrations borrowed from the most alike state)
S1372, P1, 16.26: +20.7; +20.5, +20.2, +19.7, +19.2 (vibrations borrowed from the most alike state)
S1367, P1, 16.21: +20.1; +20.3, +20.7, +21.2, +21.8 (vibrations borrowed from the most alike state)
S1379, P1, 16.22: +22.8; +22.7, +22.7, +22.6, +22.5 (vibrations borrowed from the most alike state)
F4, P1, 16.48: +69.4; +68.1, +66.2, +63.2, +59.1 (orderings of one framework)

Would Ba3Sr2PbSe6O18 split into other compounds? At each temperature in K, its lowest polymorph, that polymorph's free energy in meV per atom above the products', so that it splits where this is positive, and the reaction:
0 (static): S1, +2.8; Ba3Sr2PbSe6O18 → PbSeO3 + 2 SrSeO3 + 3 BaSeO3
100: F1, +2.5; Ba3Sr2PbSe6O18 → PbSeO3 + 2 SrSeO3 + 3 BaSeO3
200: F1, +1.9; Ba3Sr2PbSe6O18 → PbSeO3 + 2 SrSeO3 + 3 BaSeO3
300: F1, +0.8; Ba3Sr2PbSe6O18 → PbSeO3 + 2 SrSeO3 + 3 BaSeO3
450: F1, -1.3; Ba3Sr2PbSe6O18 → PbSeO3 + 2 SrSeO3 + 3 BaSeO3
600: F1, -3.6; Ba3Sr2PbSe6O18 → PbSeO3 + 2 SrSeO3 + 3 BaSeO3
750: F1, -5.9; Ba3Sr2PbSe6O18 → PbSeO3 + 2 SrSeO3 + 3 BaSeO3
900: F1, -8.3; Ba3Sr2PbSe6O18 → PbSeO3 + 2 SrSeO3 + 3 BaSeO3

In this potential, at 100, 200, 300, 450 and 600 K Ba3Sr2PbSe6O18 is within 5 meV/atom of BaSeO3, PbSeO3 and SrSeO3, which is taken as too close to call; at 750 and 900 K it would not split into BaSeO3, PbSeO3 and SrSeO3. The products are the lowest mixture of the competing phases at each temperature, as ordered harmonic solids or ideal gases at 1 bar. There are no liquids, so a temperature at which a gas appears is rough. They form no solid solutions, which flatters a hot crystal. Nothing here says how fast it would split. Among the products at 0 K, BaSeO3 came from a known structure with an element swapped. PbSeO3 had over 1% of imaginary modes in a small supercell, which were counted as real, so the products' free energy is rough.

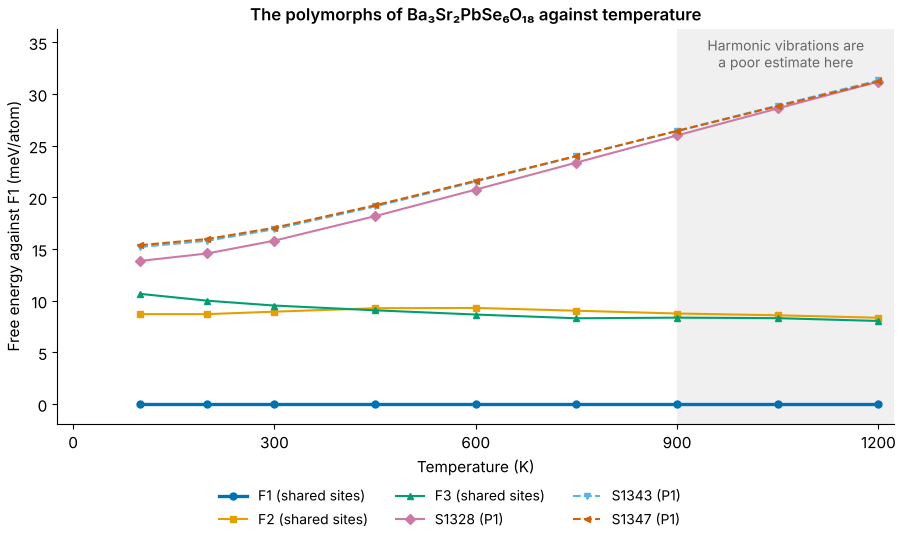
The free energies of the 6 polymorphs that come nearest to the lowest at some temperature up to 900 K, each with harmonic vibrations and any orderings of its own. The lowest is F1 from 100 to 900 K. The next is F2 at 300 K, 8.9 meV/atom higher, and F3 at 900 K, 8.4 meV/atom higher. Dashed lines are rough: S1343 and S1347 have a like state's vibrations.

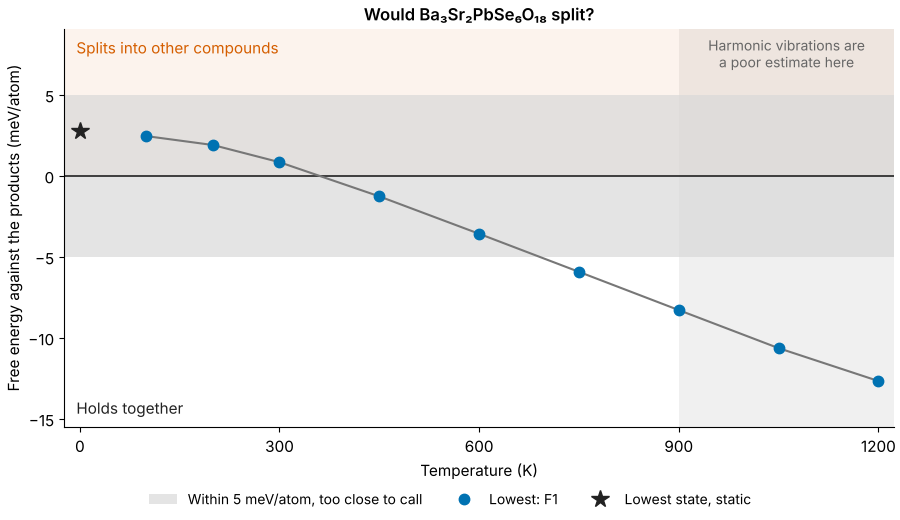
The free energy of the lowest polymorph against the lowest products at each temperature, in the learned potential with harmonic vibrations on both sides. It lies at +0.8 meV/atom at 300 K and -8.3 at 900 K. The products are BaSeO3, PbSeO3 and SrSeO3 at 300 K, and the same at 900 K. By 1200 K they are BaSeO3, Pb3SeO5, SrSeO3 and SeO2 gas. They form no solid solutions, and nothing is allowed to melt.
